# Infrared spectrum and reflectivity: MnSnOF6, polymorph S3

The nominal charges in MnSnOF6 are Mn +4, Sn +4, O -2 and F -1.

## The lines

A vibration absorbs infrared light if it moves charge. Its dipole p is the sum over the atoms of the Born charge times the mass-weighted eigenvector over the root of the mass. The modes are from r²SCAN+rVV10 with a Hubbard U of 2.57 eV on Mn and the Born charges from HSE06, both in our DFT code. A line's strength, averaged over directions, is 974.88 |p|² in km/mol of cells, with p in e/√amu. For the strongest, at 570 cm⁻¹ (A), that is 974.88 × 0.84026 = 819.2 km/mol, or 409.6 for each of the cell's 2 formula units.

The log of the vibrations tells of the spins and the U.

| cm⁻¹ | µm | Symmetry | Strength (km/mol per formula unit) | Share of all (%) | Share along x, y, z (%) | Kinetic energy and motion |
| --- | --- | --- | --- | --- | --- | --- |
| 20.8 | 479.7 | A | 0.252 | 0.0 | 61 19 20 | F 64%, O 31% |
| 60.7 | 164.7 | A | 3.14 | 0.2 | 95 0 5 | F 65%, O 22% |
| 64.9 | 154.0 | A | 2.22 | 0.1 | 92 6 2 | F 76% |
| 75.5 | 132.5 | A | 2.65 | 0.1 | 96 3 1 | F 78% |
| 85.4 | 117.0 | A | 0.0869 | 0.0 | 80 20 0 | F 59%, Sn 39% |
| 90.4 | 110.6 | A | 0.530 | 0.0 | 99 1 0 | F 62%, O 18%, Sn 18% |
| 99.9 | 100.1 | A | 4.89 | 0.2 | 15 85 0 | F 47%, O 43% |
| 103.6 | 96.6 | A | 0.788 | 0.0 | 28 62 10 | F 54%, O 36% |
| 124.2 | 80.5 | A | 2.64 | 0.1 | 1 97 2 | F 73% |
| 134.9 | 74.2 | A | 6.02 | 0.3 | 28 1 71 | O 47%, F 42% |
| 141.4 | 70.7 | A | 9.88 | 0.5 | 14 84 2 | F 52%, O 23%, Sn 21% |
| 148.2 | 67.5 | A | 6.11 | 0.3 | 94 1 6 | F 90% |
| 148.8 | 67.2 | A | 3.82 | 0.2 | 2 90 8 | F 88% |
| 154.6 | 64.7 | A | 21.3 | 1.1 | 93 0 7 | F 67%, O 24% |
| 161.4 | 62.0 | A | 0.204 | 0.0 | 83 9 8 | F 60%, O 19% |
| 163.0 | 61.3 | A | 0.746 | 0.0 | 50 50 0 | F 61%, O 19% |
| 169.0 | 59.2 | A | 46.9 | 2.4 | 66 32 2 | Mn 48%, F 33% |
| 170.1 | 58.8 | A | 73.2 | 3.7 | 21 79 0 | F 42%, Mn 33% |
| 175.7 | 56.9 | A | 44.6 | 2.3 | 11 16 73 | F 46%, Mn 27%, O 24% |
| 175.8 | 56.9 | A | 139 | 7.0 | 0 2 98 | F 57%, Mn 24% |
| 192.1 | 52.1 | A | 51.6 | 2.6 | 89 7 4 | Mn 39%, F 39%, O 16% |
| 192.8 | 51.9 | A | 29.7 | 1.5 | 98 0 1 | Mn 45%, F 42% |
| 195.1 | 51.3 | A | 80.4 | 4.1 | 2 98 0 | F 68%, O 19% |
| 207.1 | 48.3 | A | 34.7 | 1.8 | 0 97 2 | F 75%, O 16% |
| 219.0 | 45.7 | A | 16.0 | 0.8 | 5 4 91 | F 58%, Sn 30% |
| 226.2 | 44.2 | A | 21.7 | 1.1 | 43 0 57 | F 68%, Mn 16% |
| 227.7 | 43.9 | A | 4.91 | 0.2 | 14 0 86 | F 69%, Mn 28% |
| 236.4 | 42.3 | A | 0.450 | 0.0 | 21 3 76 | F 84% |
| 244.5 | 40.9 | A | 3.75 | 0.2 | 1 98 1 | F 76%, Sn 16% |
| 255.7 | 39.1 | A | 0.174 | 0.0 | 11 12 78 | F 84% |
| 261.4 | 38.3 | A | 14.6 | 0.7 | 3 8 89 | F 78% |
| 262.2 | 38.1 | A | 8.97 | 0.5 | 0 35 65 | F 78% |
| 272.8 | 36.7 | A | 26.3 | 1.3 | 71 0 29 | Mn 38%, F 32%, Sn 29% |
| 274.4 | 36.4 | A | 0.864 | 0.0 | 57 27 16 | F 44%, Mn 29%, Sn 27% |
| 282.9 | 35.3 | A | 8.83 | 0.4 | 53 1 46 | F 90% |
| 286.4 | 34.9 | A | 66.4 | 3.4 | 54 0 46 | F 53%, Mn 31% |
| 295.6 | 33.8 | A | 3.91 | 0.2 | 0 100 0 | F 86% |
| 301.3 | 33.2 | A | 32.8 | 1.7 | 25 0 75 | F 53%, Mn 41% |
| 460.6 | 21.7 | A | 0.287 | 0.0 | 85 0 15 | F 100%; stretches Sn–F |
| 461.0 | 21.7 | A | 0.0833 | 0.0 | 0 99 1 | F 100%; stretches Sn–F |
| 488.8 | 20.5 | A | 0.470 | 0.0 | 10 87 2 | F 99%; stretches Sn–F |
| 490.9 | 20.4 | A | 0.999 | 0.1 | 79 5 16 | F 99%; stretches Sn–F |
| 540.6 | 18.5 | A | 2.43 | 0.1 | 4 1 95 | F 83%, Sn 17%; stretches Sn–F |
| 544.0 | 18.4 | A | 19.3 | 1.0 | 0 99 1 | F 83%, Sn 17%; stretches Sn–F |
| 560.1 | 17.9 | A | 386 | 19.5 | 1 99 0 | F 84%, Sn 15%; stretches Sn–F |
| 561.5 | 17.8 | A | 379 | 19.2 | 64 0 35 | F 84%, Sn 15%; stretches Sn–F |
| 569.5 | 17.6 | A | 410 | 20.7 | 31 1 69 | F 85%; stretches Sn–F |
| 616.1 | 16.2 | A | 0.728 | 0.0 | 4 55 41 | F 96%; stretches Sn–F |
| 618.3 | 16.2 | A | 2.28 | 0.1 | 0 100 0 | F 100%; stretches Sn–F |
| 637.8 | 15.7 | A | 0.155 | 0.0 | 40 33 27 | F 83%, Sn 17%; stretches Sn–F |
| 1599.5 | 6.3 | A | 0.119 | 0.0 | 3 96 1 | O 100%; stretches O–O |

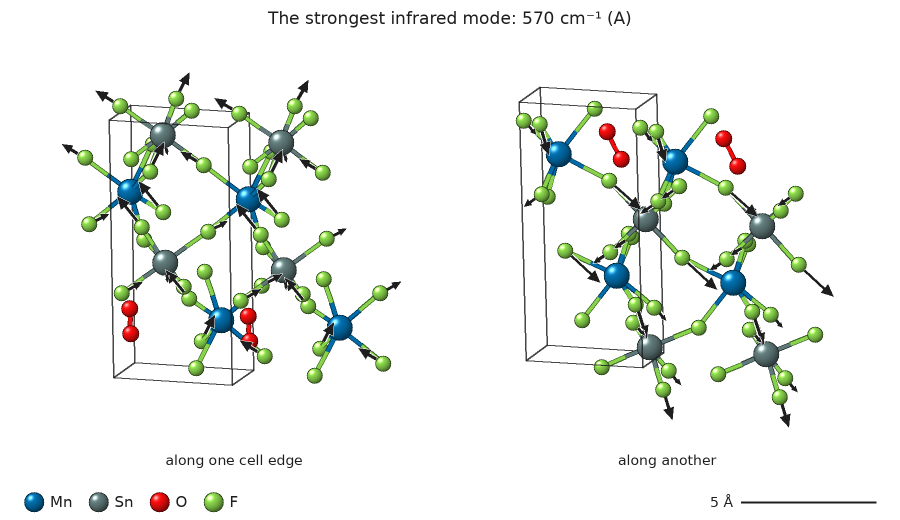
The strongest infrared mode of polymorph S3 of MnSnOF6, at 570 cm⁻¹ (A). Its kinetic energy and motion: F 85%; stretches Sn–F. The arrows give the atoms' displacements, much enlarged and seen along two edges of the cell. Those under 15% of the largest are left out.

## The spectrum

A line's oscillator tensor is S(αβ) = 4π(e²/4πε₀) p(α) p(β)/V, with e²/4πε₀ = 14.400 eV Å and V = 252.70 Å³, times 521.47² to put it in cm⁻². With ε∞, from the permittivity's run, in the last row:

| cm⁻¹ | S xx | yy | zz | yz | xz | xy |
| --- | --- | --- | --- | --- | --- | --- |
| 20.8 | 62 | 19 | 20 | -19 | 35 | -34 |
| 60.7 | 1196 | 0 | 58 | -1 | 265 | -4 |
| 64.9 | 814 | 56 | 17 | -31 | 117 | -213 |
| 75.5 | 1021 | 28 | 11 | 17 | -105 | -170 |
| 85.4 | 28 | 7 | 0 | 0 | 0 | -14 |
| 90.4 | 209 | 2 | 0 | 1 | -9 | -22 |
| 99.9 | 300 | 1654 | 1 | 37 | 16 | 705 |
| 103.6 | 89 | 194 | 31 | 78 | -53 | -132 |
| 124.2 | 10 | 1021 | 24 | 155 | 16 | 102 |
| 134.9 | 674 | 35 | 1697 | 244 | -1069 | -154 |
| 141.4 | 553 | 3306 | 89 | -543 | -222 | 1352 |
| 148.2 | 2284 | 17 | 139 | -49 | -564 | 199 |
| 148.8 | 25 | 1381 | 122 | 410 | -55 | -186 |
| 154.6 | 7891 | 19 | 589 | -106 | 2155 | -387 |
| 161.4 | 68 | 7 | 6 | 7 | -21 | -22 |
| 163.0 | 148 | 149 | 1 | 10 | 10 | 149 |
| 169.0 | 12437 | 5950 | 336 | -1414 | -2044 | 8602 |
| 170.1 | 6051 | 23194 | 7 | 410 | -210 | -11847 |
| 175.7 | 1999 | 2802 | 13031 | -6043 | -5104 | 2367 |
| 175.8 | 235 | 1133 | 54224 | 7838 | -3567 | -516 |
| 192.1 | 18347 | 1469 | 796 | -1081 | 3821 | -5191 |
| 192.8 | 11689 | 18 | 170 | -55 | 1411 | -459 |
| 195.1 | 720 | 31383 | 13 | 639 | 97 | 4753 |
| 207.1 | 25 | 13510 | 336 | -2131 | -92 | 581 |
| 219.0 | 328 | 235 | 5817 | 1170 | -1382 | -278 |
| 226.2 | 3753 | 0 | 4906 | 25 | -4291 | -22 |
| 227.7 | 265 | 6 | 1690 | 102 | -669 | -40 |
| 236.4 | 37 | 5 | 137 | -26 | -72 | 14 |
| 244.5 | 13 | 1467 | 18 | -160 | 15 | -136 |
| 255.7 | 7 | 8 | 54 | -21 | -20 | 8 |
| 261.4 | 196 | 460 | 5159 | -1540 | -1006 | 300 |
| 262.2 | 17 | 1238 | 2327 | 1698 | -200 | -146 |
| 272.8 | 7422 | 42 | 3056 | -356 | -4762 | 555 |
| 274.4 | 196 | 94 | 56 | 72 | -105 | -135 |
| 282.9 | 1879 | 20 | 1628 | -181 | 1749 | -194 |
| 286.4 | 14369 | 57 | 12116 | 834 | 13195 | 908 |
| 295.6 | 0 | 1557 | 4 | -75 | -1 | 28 |
| 301.3 | 3232 | 13 | 9839 | 361 | 5639 | 207 |
| 460.6 | 98 | 0 | 17 | 0 | 41 | -1 |
| 461.0 | 0 | 33 | 0 | -3 | 0 | 1 |
| 488.8 | 20 | 164 | 5 | -27 | 9 | -57 |
| 490.9 | 317 | 19 | 63 | 34 | 142 | 77 |
| 540.6 | 38 | 11 | 922 | 98 | -187 | -20 |
| 544.0 | 29 | 7634 | 41 | -560 | 35 | -472 |
| 560.1 | 1411 | 152560 | 207 | 5621 | 541 | 14672 |
| 561.5 | 97429 | 623 | 53230 | 5760 | -72015 | -7793 |
| 569.5 | 50207 | 1102 | 112309 | -11123 | 75091 | -7437 |
| 616.1 | 11 | 161 | 119 | 138 | 37 | 43 |
| 618.3 | 0 | 907 | 3 | 56 | 0 | -5 |
| 637.8 | 25 | 21 | 17 | -18 | 20 | -23 |
| 1599.5 | 2 | 46 | 0 | -3 | -1 | 8 |
| ε∞ | 2.146 | 2.102 | 2.171 | 0.003 | 0.045 | 0.004 |

Each line is a damped oscillator, which adds S/(ω₀² − ω² − iγω) to ε∞. A harmonic calculation gives no γ, so for drawing and tabulating the curves it is set to 3 cm⁻¹ plus 2% of ω₀, which is a setting and not a result. The peaks' heights rest on that, and their areas don't. With the complex index N = √ε, the reflectivity at normal incidence is |(N − 1)/(N + 1)|² and the absorption coefficient is 4πω Im N, with ω in cm⁻¹. Where a line is strong enough for its longitudinal frequency to lie well above it compared with the damping, the real part of the permittivity along its polarisation is negative over much of the range between the two, so light of that polarisation is strongly reflected there (a reststrahlen band), with a peak reflectivity that depends on the assumed damping. The permittivity has off-diagonal entries, which mix the polarisations, so these curves from its diagonal are approximate.

| cm⁻¹ | ε xx (real, imaginary) | ε yy (real, imaginary) | ε zz (real, imaginary) | Reflectivity along x, y, z (%) | Mean absorption (cm⁻¹) |
| --- | --- | --- | --- | --- | --- |
| 20 | 6.34, 0.75 | 5.68, 0.23 | 5.91, 0.25 | 18.8 16.7 17.4 | 20.8 |
| 40 | 6.39, 0.11 | 5.70, 0.03 | 5.91, 0.03 | 18.8 16.8 17.4 | 5.93 |
| 60 | 8.58, 4.80 | 6.05, 0.09 | 6.20, 0.26 | 28.2 17.8 18.3 | 217 |
| 80 | 4.02, 0.81 | 6.49, 0.16 | 6.43, 0.09 | 11.7 19.0 18.9 | 83.4 |
| 100 | 5.64, 0.85 | 6.68, 3.57 | 7.09, 0.16 | 16.9 23.3 20.6 | 368 |
| 120 | 6.94, 0.31 | 7.92, 0.79 | 8.29, 0.32 | 20.3 22.8 23.5 | 128 |
| 140 | 9.51, 1.76 | 10.23, 3.99 | 9.08, 1.18 | 26.6 29.6 25.4 | 640 |
| 160 | 7.47, 4.48 | 13.95, 3.30 | 15.77, 2.71 | 26.1 34.2 36.2 | 1050 |
| 180 | 2.83, 3.98 | 0.05, 5.16 | -23.64, 21.70 | 19.9 31.2 77.9 | 5949 |
| 200 | -7.43, 4.34 | -7.82, 10.00 | -2.65, 1.47 | 72.4 62.9 64.4 | 6466 |
| 220 | 0.31, 1.33 | -4.38, 1.41 | 0.70, 4.76 | 12.7 78.8 27.3 | 3944 |
| 240 | 0.71, 0.49 | -0.62, 0.70 | 0.26, 0.81 | 2.4 41.7 10.7 | 1707 |
| 260 | 2.91, 0.74 | 0.32, 0.86 | 3.12, 3.53 | 7.6 9.9 18.1 | 1802 |
| 280 | 3.08, 3.34 | 0.70, 0.23 | 2.99, 2.77 | 17.4 1.2 14.9 | 2024 |
| 300 | -0.42, 1.82 | 0.82, 0.39 | 0.28, 3.98 | 25.5 1.3 26.1 | 3319 |
| 320 | 0.50, 0.24 | 1.40, 0.08 | -0.09, 0.37 | 3.4 0.7 28.7 | 922 |
| 340 | 1.23, 0.11 | 1.73, 0.06 | 0.92, 0.15 | 0.3 1.9 0.2 | 213 |
| 360 | 1.64, 0.08 | 1.98, 0.05 | 1.44, 0.09 | 1.6 2.9 0.9 | 133 |
| 380 | 1.94, 0.06 | 2.21, 0.05 | 1.81, 0.08 | 2.7 3.8 2.2 | 110 |
| 400 | 2.19, 0.06 | 2.42, 0.06 | 2.10, 0.07 | 3.8 4.7 3.4 | 106 |
| 420 | 2.42, 0.07 | 2.63, 0.07 | 2.37, 0.07 | 4.8 5.6 4.5 | 115 |
| 440 | 2.67, 0.08 | 2.88, 0.08 | 2.65, 0.09 | 5.8 6.7 5.7 | 138 |
| 460 | 2.95, 0.12 | 3.18, 0.12 | 2.96, 0.11 | 7.0 7.9 7.0 | 194 |
| 480 | 3.31, 0.16 | 3.60, 0.18 | 3.35, 0.16 | 8.5 9.6 8.6 | 269 |
| 500 | 3.80, 0.26 | 4.22, 0.31 | 3.90, 0.25 | 10.4 12.0 10.8 | 426 |
| 520 | 4.75, 0.49 | 5.45, 0.68 | 4.87, 0.50 | 13.9 16.2 14.3 | 805 |
| 540 | 6.97, 1.59 | 8.41, 2.93 | 6.98, 1.57 | 21.1 25.5 21.1 | 2469 |
| 560 | 7.20, 14.14 | 1.68, 19.47 | 9.70, 11.45 | 42.6 51.8 39.0 | 15717 |
| 580 | -5.07, 3.54 | -4.39, 2.25 | -6.76, 5.24 | 65.6 70.1 66.9 | 17728 |
| 600 | -1.63, 0.73 | -1.49, 0.63 | -2.35, 0.95 | 66.5 67.5 70.6 | 10348 |
| 620 | -0.37, 0.31 | -0.43, 0.38 | -0.79, 0.39 | 52.0 48.7 63.3 | 5908 |
| 640 | 0.25, 0.17 | 0.16, 0.17 | -0.03, 0.20 | 10.7 16.6 34.6 | 1886 |
| 660 | 0.62, 0.11 | 0.54, 0.11 | 0.41, 0.12 | 1.5 2.5 4.9 | 651 |
| 680 | 0.88, 0.07 | 0.79, 0.07 | 0.71, 0.09 | 0.1 0.4 0.8 | 373 |
| 700 | 1.06, 0.05 | 0.98, 0.05 | 0.92, 0.06 | 0.0 0.0 0.1 | 251 |
| 720 | 1.19, 0.04 | 1.12, 0.04 | 1.07, 0.05 | 0.2 0.1 0.0 | 184 |
| 740 | 1.30, 0.03 | 1.23, 0.03 | 1.20, 0.04 | 0.4 0.3 0.2 | 143 |
| 760 | 1.39, 0.03 | 1.31, 0.03 | 1.30, 0.03 | 0.7 0.5 0.4 | 114 |
| 780 | 1.46, 0.02 | 1.39, 0.02 | 1.38, 0.02 | 0.9 0.7 0.6 | 94.5 |
| 800 | 1.52, 0.02 | 1.45, 0.02 | 1.45, 0.02 | 1.1 0.9 0.9 | 79.7 |
| 820 | 1.57, 0.02 | 1.50, 0.02 | 1.51, 0.02 | 1.3 1.0 1.0 | 68.4 |
| 840 | 1.61, 0.01 | 1.55, 0.01 | 1.56, 0.02 | 1.4 1.2 1.2 | 59.6 |
| 860 | 1.65, 0.01 | 1.59, 0.01 | 1.60, 0.01 | 1.5 1.3 1.4 | 52.5 |
| 880 | 1.68, 0.01 | 1.62, 0.01 | 1.64, 0.01 | 1.7 1.5 1.5 | 46.7 |
| 900 | 1.71, 0.01 | 1.65, 0.01 | 1.67, 0.01 | 1.8 1.6 1.6 | 41.9 |
| 920 | 1.74, 0.01 | 1.68, 0.01 | 1.70, 0.01 | 1.9 1.7 1.8 | 37.8 |
| 940 | 1.76, 0.01 | 1.71, 0.01 | 1.73, 0.01 | 2.0 1.8 1.9 | 34.4 |
| 960 | 1.79, 0.01 | 1.73, 0.01 | 1.76, 0.01 | 2.1 1.9 2.0 | 31.5 |
| 980 | 1.81, 0.01 | 1.75, 0.01 | 1.78, 0.01 | 2.2 1.9 2.0 | 28.9 |
| 1000 | 1.82, 0.01 | 1.77, 0.01 | 1.80, 0.01 | 2.2 2.0 2.1 | 26.7 |
| 1020 | 1.84, 0.00 | 1.79, 0.01 | 1.82, 0.01 | 2.3 2.1 2.2 | 24.8 |
| 1040 | 1.86, 0.00 | 1.80, 0.00 | 1.84, 0.01 | 2.3 2.1 2.3 | 23.0 |
| 1060 | 1.87, 0.00 | 1.82, 0.00 | 1.85, 0.00 | 2.4 2.2 2.3 | 21.5 |
| 1080 | 1.88, 0.00 | 1.83, 0.00 | 1.87, 0.00 | 2.5 2.2 2.4 | 20.1 |
| 1100 | 1.89, 0.00 | 1.84, 0.00 | 1.88, 0.00 | 2.5 2.3 2.5 | 18.9 |
| 1120 | 1.90, 0.00 | 1.85, 0.00 | 1.89, 0.00 | 2.6 2.3 2.5 | 17.8 |
| 1140 | 1.92, 0.00 | 1.86, 0.00 | 1.91, 0.00 | 2.6 2.4 2.6 | 16.8 |
| 1160 | 1.92, 0.00 | 1.87, 0.00 | 1.92, 0.00 | 2.6 2.4 2.6 | 15.9 |
| 1180 | 1.93, 0.00 | 1.88, 0.00 | 1.93, 0.00 | 2.7 2.5 2.6 | 15.0 |
| 1200 | 1.94, 0.00 | 1.89, 0.00 | 1.94, 0.00 | 2.7 2.5 2.7 | 14.3 |
| 1220 | 1.95, 0.00 | 1.90, 0.00 | 1.95, 0.00 | 2.7 2.5 2.7 | 13.6 |
| 1240 | 1.96, 0.00 | 1.91, 0.00 | 1.95, 0.00 | 2.8 2.6 2.8 | 12.9 |
| 1260 | 1.96, 0.00 | 1.91, 0.00 | 1.96, 0.00 | 2.8 2.6 2.8 | 12.3 |
| 1280 | 1.97, 0.00 | 1.92, 0.00 | 1.97, 0.00 | 2.8 2.6 2.8 | 11.7 |
| 1300 | 1.98, 0.00 | 1.93, 0.00 | 1.98, 0.00 | 2.8 2.6 2.8 | 11.2 |
| 1320 | 1.98, 0.00 | 1.93, 0.00 | 1.98, 0.00 | 2.9 2.7 2.9 | 10.8 |
| 1340 | 1.99, 0.00 | 1.94, 0.00 | 1.99, 0.00 | 2.9 2.7 2.9 | 10.3 |
| 1360 | 1.99, 0.00 | 1.94, 0.00 | 2.00, 0.00 | 2.9 2.7 2.9 | 9.89 |
| 1380 | 2.00, 0.00 | 1.95, 0.00 | 2.00, 0.00 | 2.9 2.7 3.0 | 9.50 |
| 1400 | 2.00, 0.00 | 1.95, 0.00 | 2.01, 0.00 | 3.0 2.8 3.0 | 9.13 |
| 1420 | 2.01, 0.00 | 1.96, 0.00 | 2.01, 0.00 | 3.0 2.8 3.0 | 8.79 |
| 1440 | 2.01, 0.00 | 1.96, 0.00 | 2.02, 0.00 | 3.0 2.8 3.0 | 8.47 |
| 1460 | 2.02, 0.00 | 1.97, 0.00 | 2.02, 0.00 | 3.0 2.8 3.0 | 8.17 |
| 1480 | 2.02, 0.00 | 1.97, 0.00 | 2.03, 0.00 | 3.0 2.8 3.1 | 7.90 |
| 1500 | 2.02, 0.00 | 1.98, 0.00 | 2.03, 0.00 | 3.0 2.8 3.1 | 7.64 |
| 1520 | 2.03, 0.00 | 1.98, 0.00 | 2.03, 0.00 | 3.1 2.9 3.1 | 7.42 |
| 1540 | 2.03, 0.00 | 1.98, 0.00 | 2.04, 0.00 | 3.1 2.9 3.1 | 7.24 |
| 1560 | 2.03, 0.00 | 1.99, 0.00 | 2.04, 0.00 | 3.1 2.9 3.1 | 7.18 |
| 1580 | 2.04, 0.00 | 1.99, 0.00 | 2.05, 0.00 | 3.1 2.9 3.1 | 7.52 |
| 1600 | 2.04, 0.00 | 1.99, 0.00 | 2.05, 0.00 | 3.1 2.9 3.1 | 8.43 |
| 1620 | 2.04, 0.00 | 2.00, 0.00 | 2.05, 0.00 | 3.1 2.9 3.2 | 7.08 |
| 1640 | 2.05, 0.00 | 2.00, 0.00 | 2.06, 0.00 | 3.1 2.9 3.2 | 6.36 |
| 1660 | 2.05, 0.00 | 2.00, 0.00 | 2.06, 0.00 | 3.1 2.9 3.2 | 6.02 |
| 1680 | 2.05, 0.00 | 2.00, 0.00 | 2.06, 0.00 | 3.2 3.0 3.2 | 5.78 |
| 1700 | 2.05, 0.00 | 2.01, 0.00 | 2.06, 0.00 | 3.2 3.0 3.2 | 5.59 |
| 1720 | 2.06, 0.00 | 2.01, 0.00 | 2.07, 0.00 | 3.2 3.0 3.2 | 5.41 |
| 1740 | 2.06, 0.00 | 2.01, 0.00 | 2.07, 0.00 | 3.2 3.0 3.2 | 5.25 |
| 1760 | 2.06, 0.00 | 2.01, 0.00 | 2.07, 0.00 | 3.2 3.0 3.2 | 5.10 |
| 1780 | 2.06, 0.00 | 2.02, 0.00 | 2.07, 0.00 | 3.2 3.0 3.3 | 4.96 |
| 1800 | 2.06, 0.00 | 2.02, 0.00 | 2.08, 0.00 | 3.2 3.0 3.3 | 4.82 |
| 1820 | 2.07, 0.00 | 2.02, 0.00 | 2.08, 0.00 | 3.2 3.0 3.3 | 4.70 |
| 1840 | 2.07, 0.00 | 2.02, 0.00 | 2.08, 0.00 | 3.2 3.0 3.3 | 4.57 |

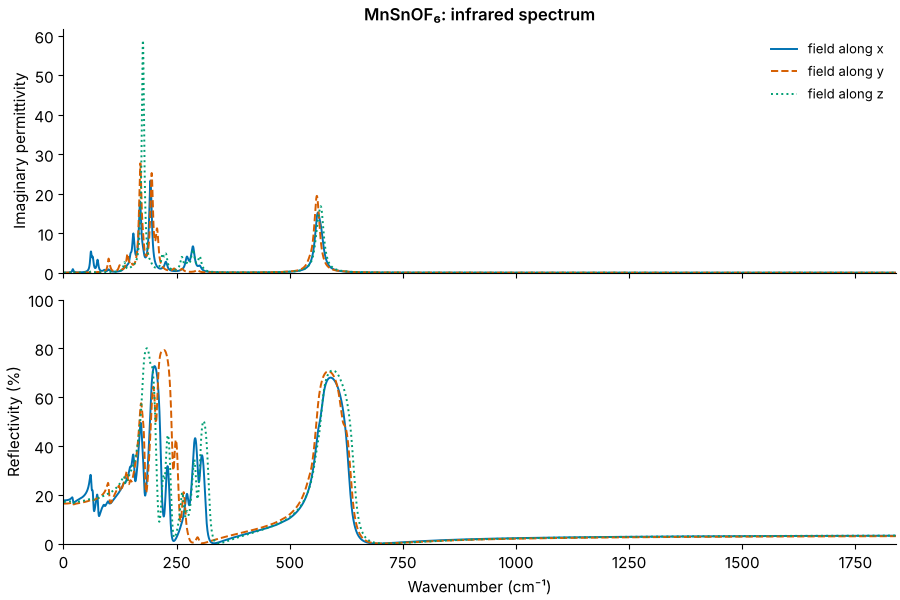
The imaginary permittivity (top) and the reflectivity at normal incidence (bottom) of polymorph S3 of MnSnOF6, for light polarised along each Cartesian axis. Each line has an assumed width of 3 cm⁻¹ plus 2% of its frequency.

Without damping, the widest bands of negative permittivity are 570–631 cm⁻¹ along x; 560–615 cm⁻¹ along y; 570–637 cm⁻¹ along z.

## Error bars

The whole strength is 1976 ± 1 km/mol per formula unit. Worked out again, it changes by 0.1 with the field's response from the other k-mesh.

The error bars are numerical, and rounded up. They leave out the functional's own error, which is usually the larger, and all effects of temperature.

## Limits

Widths are assumed. Overtones, combinations, free carriers and the shifts that a powder's grains cause are left out.
